# The electronic structure of K6CaPbSe4O12F2, state by state (part 1 of 2)

The nominal charges in K6CaPbSe4O12F2 are K +1, Ca +2, Pb +2, Se +4, O -2 and F -1. A search with a learned interatomic potential found its low states, of which a few were chosen to stand for the rest. The states were relaxed in DFT (VASP 6.6.1, r²SCAN+rVV10, PAW, a cutoff of 600 eV, no spin-orbit coupling and no U), keeping their symmetry. They were picked by the potential's energies, as the lowest states of the close polymorphs and of some unlike ones, with samples of the orderings, so some low states are left out. The relaxations used a coarser k-mesh than the final energies and bands. A structure is given by its space group, its conventional cell in Å and degrees, and one atom of each site, with its Wyckoff position and fractional coordinates. Wave vectors and meshes refer to the primitive cell that was calculated, which isn't always the one printed. An atom's neighbours are those within 1.2 times the distance of its nearest, with each distance scaled by the two atoms' covalent radii, and any within the sum of those radii.

F1-1, one ordering of polymorph F1, has 52 atoms in the cell that was calculated.
Its relaxation, from the learned potential's structure, with the volume in Å³/atom, the pressure in GPa, the largest force in eV/Å and the energy in meV/atom above the last step's:
17.011 +1.05 0.710 +1.94
16.710 +1.67 0.702 +2.33
16.994 -0.15 0.130 +0.26
16.934 -0.14 0.189 +0.40
16.943 +0.05 0.040 +0.05
16.961 -0.03 0.069 +0.12
16.961 -0.06 0.039 0.00
Relaxed:
P1; a 7.346, b 8.725, c 14.717, α 77.1, β 80.5, γ 75.0
K 0.511 0.000 0.991
K 0.654 0.314 0.587
K 0.008 0.015 0.735
K 0.195 0.316 0.822
K 0.513 0.984 0.743
K 0.360 0.667 0.896
K 0.512 0.995 0.492
K 0.371 0.679 0.394
K 0.668 0.331 0.083
K 0.025 0.981 0.242
K 0.830 0.681 0.158
K 0.521 0.013 0.240
Ca 0.012 0.999 0.989
Ca 0.012 0.997 0.489
Pb 0.836 0.655 0.662
Pb 0.192 0.342 0.316
Se 0.858 0.665 0.913
Se 0.169 0.342 0.563
Se 0.333 0.658 0.649
Se 0.690 0.344 0.828
Se 0.169 0.335 0.067
Se 0.336 0.656 0.150
Se 0.698 0.335 0.331
Se 0.858 0.648 0.417
O 0.045 0.224 0.533
O 0.294 0.216 0.648
O 0.345 0.355 0.979
O 0.734 0.712 0.817
O 0.165 0.638 0.742
O 0.896 0.848 0.915
O 0.602 0.204 0.799
O 0.841 0.238 0.908
O 0.850 0.379 0.729
O 0.236 0.838 0.583
O 0.682 0.644 0.001
O 0.497 0.710 0.699
O 0.124 0.156 0.062
O 0.295 0.278 0.162
O 0.342 0.359 0.470
O 0.729 0.771 0.333
O 0.174 0.618 0.248
O 0.981 0.770 0.444
O 0.531 0.297 0.277
O 0.788 0.148 0.392
O 0.868 0.357 0.239
O 0.185 0.761 0.070
O 0.689 0.631 0.511
O 0.418 0.798 0.181
F 0.250 0.994 0.874
F 0.776 0.991 0.607
F 0.251 0.005 0.372
F 0.776 0.003 0.105
K has 6 to 10 O/F at 2.49–3.40 Å (uncounted ones from 3.33); Ca has 6 O/F at 2.22–2.32 Å; Pb has 5 O at 2.37–2.81 Å (uncounted ones from 2.80, among them F); Se has 3 O at 1.68–1.74 Å.
By those neighbours, the K polyhedra share corners, edges and faces with one another and form a three-dimensional network; no two Ca share an anion; no two Pb share an anion; no two Se share an anion. All the bonds between cations and anions together form a three-dimensional network.

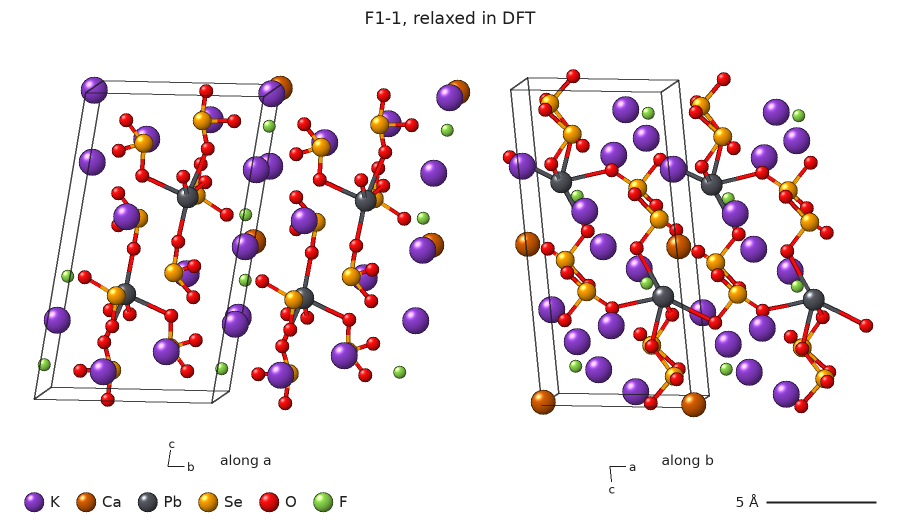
F1-1, relaxed in DFT, seen along a (left) and along b (right), with its conventional cell outlined. The bonds of K and Ca are left out.

Volume 16.96 Å³/atom. Energy 0.0 meV/atom above DFT's lowest, where the learned potential had 0.0 above its own lowest of these.
On the final k-mesh, 4×3×2, the largest force is 0.041 eV/Å.
The gap is 4.44 eV, and the smallest direct one 4.52 eV.
The valence top lies at k = (0.500, 0.333, 0.000) in the calculated cell's axes, and is 66% O p, 16% Pb s and 7% Se p. Its inverse masses along x, y and z are 0.42, 0.15 and 0.07 per electron mass.
The conduction bottom lies at k = (0.000, 0.333, 0.500) in the calculated cell's axes, and is 36% O p, 20% Se p, 14% Pb p, 7% O s and 7% Se d. Its inverse masses along x, y and z are 0.64, 0.24 and 0.17 per electron mass.
The relaxation and the bands in r²SCAN+rVV10 took 37.43 CPU core-hours.
In our DFT code, on that code's own k-mesh, r²SCAN without rVV10 gives a gap of 4.49 eV and the hybrid with 34.3% exact exchange 7.01 eV. That share is 1/ε∞, with ε∞ = 2.92 from r²SCAN's linear response for F1-2. Adding the shift gives 6.97 eV.
The density of states per eV and atom, smeared by 0.1 eV, against the energy in eV from the valence top. An orbital's share counts only what lies in the atoms' spheres. Energies with no states are left out. Columns: total, O p, F p, Se p, Pb s.
-7.2: 0.09 0.02 0.00 0.01 0.03
-7.0: 0.25 0.05 0.00 0.02 0.09
-6.8: 0.05 0.01 0.00 0.00 0.02
-5.6: 0.17 0.08 0.00 0.04 0.00
-5.4: 0.55 0.25 0.00 0.12 0.00
-5.2: 0.69 0.31 0.00 0.16 0.00
-5.0: 0.82 0.37 0.00 0.19 0.00
-4.8: 0.62 0.28 0.00 0.14 0.00
-4.6: 0.51 0.22 0.00 0.12 0.01
-4.4: 0.54 0.22 0.01 0.12 0.01
-4.2: 0.52 0.21 0.01 0.12 0.01
-4.0: 0.20 0.07 0.01 0.04 0.01
-3.8: 0.01 0.00 0.00 0.00 0.00
-3.6: 0.01 0.00 0.01 0.00 0.00
-3.4: 0.14 0.00 0.11 0.00 0.00
-3.2: 0.31 0.02 0.21 0.00 0.00
-3.0: 0.79 0.05 0.51 0.01 0.01
-2.8: 0.70 0.03 0.48 0.00 0.00
-2.6: 0.50 0.10 0.25 0.00 0.00
-2.4: 0.62 0.34 0.06 0.00 0.00
-2.2: 0.85 0.52 0.03 0.00 0.00
-2.0: 0.96 0.61 0.02 0.00 0.00
-1.8: 0.55 0.36 0.01 0.00 0.00
-1.6: 0.29 0.19 0.00 0.00 0.00
-1.4: 0.77 0.52 0.01 0.00 0.00
-1.2: 1.04 0.72 0.01 0.00 0.00
-1.0: 0.93 0.65 0.01 0.00 0.00
-0.8: 0.84 0.59 0.00 0.01 0.00
-0.6: 0.73 0.49 0.00 0.03 0.01
-0.4: 0.74 0.44 0.00 0.05 0.02
-0.2: 0.58 0.33 0.00 0.05 0.02
0.0: 0.19 0.10 0.00 0.01 0.02
0.2: 0.01 0.00 0.00 0.00 0.00
4.4: 0.06 0.01 0.00 0.01 0.00
4.6: 0.20 0.04 0.00 0.02 0.00
4.8: 0.33 0.06 0.00 0.04 0.00
5.0: 0.37 0.08 0.00 0.05 0.00
5.2: 0.42 0.09 0.00 0.06 0.00
5.4: 0.30 0.06 0.00 0.04 0.00
5.6: 0.34 0.06 0.00 0.05 0.00
5.8: 0.37 0.06 0.00 0.05 0.00
6.0: 0.32 0.05 0.00 0.05 0.00

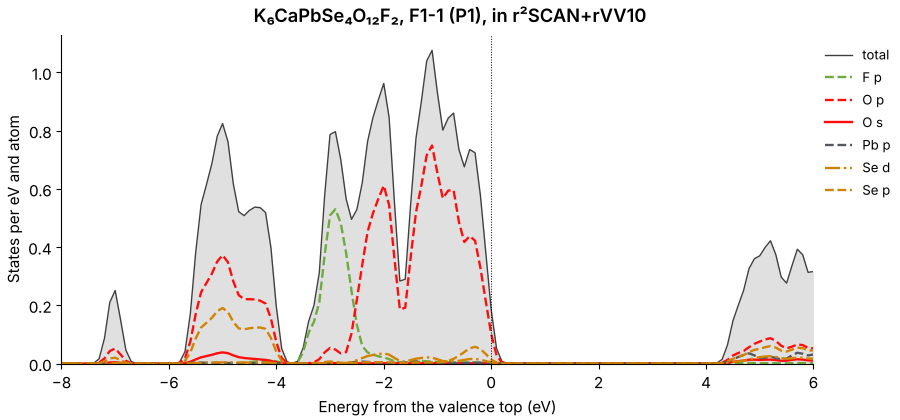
Density of states of F1-1, smeared by 0.1 eV. The gap on the k-mesh is 4.44 eV. The valence top has most weight on O p, and the conduction bottom on O p. No bands along a path were calculated for this cell of 52 atoms.

F1-120, an ordering of polymorph F1, has 52 atoms in the cell that was calculated.
Relaxed:
P-1; a 7.539, b 8.550, c 14.433, α 78.4, β 80.9, γ 75.4
K 1h 0.500 0.500 0.500
K 2i 0.649 0.832 0.091
K 2i 0.990 0.521 0.244
K 2i 0.165 0.820 0.325
K 2i 0.505 0.504 0.249
K 1e 0.500 0.500 0.000
K 2i 0.838 0.175 0.167
Ca 1g 0.000 0.500 0.500
Ca 1c 0.000 0.500 0.000
Pb 2i 0.319 0.169 0.403
Se 2i 0.850 0.149 0.424
Se 2i 0.164 0.843 0.072
Se 2i 0.317 0.166 0.173
Se 2i 0.679 0.841 0.338
O 2i 0.028 0.747 0.028
O 2i 0.263 0.695 0.156
O 2i 0.299 0.885 0.476
O 2i 0.725 0.309 0.358
O 2i 0.157 0.153 0.274
O 2i 0.996 0.239 0.467
O 2i 0.528 0.782 0.286
O 2i 0.775 0.664 0.411
O 2i 0.850 0.860 0.249
O 2i 0.214 0.341 0.105
O 2i 0.476 0.219 0.223
O 2i 0.342 0.852 0.984
F 2i 0.225 0.490 0.380
F 2i 0.768 0.503 0.116
K has 6 to 9 O/F at 2.49–3.33 Å (uncounted ones from 3.34); Ca has 6 O/F at 2.22–2.38 Å; Pb has 5 O/F at 2.43–2.68 Å; Se has 3 O at 1.67–1.75 Å.
By those neighbours, the K polyhedra share corners, edges and faces with one another and form a three-dimensional network; no two Ca share an anion; no two Pb share an anion; no two Se share an anion. All the bonds between cations and anions together form a three-dimensional network.
Volume 16.85 Å³/atom. Energy +10.6 meV/atom above DFT's lowest, where the learned potential had +11.7 above its own lowest of these.
On the final k-mesh, 3×3×2, the largest force is 0.036 eV/Å.
The gap is 4.09 eV, and the smallest direct one 4.12 eV.
The valence top lies at k = (0.000, 0.333, 0.000) in the calculated cell's axes, and is 75% O p, 13% Se p, 5% Se s and 4% Se d. Its inverse masses along x, y and z are 0.15, 0.07 and 0.01 per electron mass.
The conduction bottom lies at k = (0.333, 0.333, 0.000) in the calculated cell's axes, and is 38% Pb p, 21% O p, 12% Se p, 9% O s and 5% Se s. Its inverse masses along x, y and z are 0.58, 0.55 and 0.05 per electron mass.
The relaxation and the bands in r²SCAN+rVV10 took 37.92 CPU core-hours.
In our DFT code, on that code's own k-mesh, r²SCAN without rVV10 gives a gap of 4.14 eV and the hybrid with 34.3% exact exchange 6.72 eV. That share is 1/ε∞, with ε∞ = 2.92 from r²SCAN's linear response for F1-2. Adding the shift gives 6.67 eV.

F1-2, one ordering of polymorph F1, has 52 atoms in the cell that was calculated.
Its relaxation, from the learned potential's structure, with the volume in Å³/atom, the pressure in GPa, the largest force in eV/Å and the energy in meV/atom above the last step's:
17.013 +1.05 0.709 +1.94
16.716 +1.66 0.704 +2.30
16.996 -0.12 0.106 +0.25
16.941 -0.13 0.169 +0.40
16.963 +0.02 0.041 +0.04
16.965 -0.03 0.090 +0.12
16.966 -0.05 0.027 0.00
Relaxed:
P1; a 7.347, b 8.725, c 14.717, α 77.0, β 80.5, γ 75.0
K 0.511 0.995 0.993
K 0.668 0.331 0.583
K 0.026 0.982 0.742
K 0.521 0.013 0.740
K 0.371 0.680 0.894
K 0.510 0.001 0.491
K 0.360 0.668 0.396
K 0.655 0.314 0.087
K 0.010 0.016 0.235
K 0.515 0.984 0.244
K 0.830 0.681 0.658
K 0.195 0.317 0.322
Ca 0.012 0.997 0.989
Ca 0.011 0.000 0.489
Pb 0.192 0.342 0.816
Pb 0.837 0.655 0.162
Se 0.858 0.648 0.917
Se 0.169 0.335 0.567
Se 0.335 0.657 0.650
Se 0.699 0.334 0.831
Se 0.170 0.342 0.063
Se 0.334 0.658 0.150
Se 0.690 0.345 0.328
Se 0.858 0.666 0.413
O 0.123 0.157 0.562
O 0.295 0.278 0.662
O 0.341 0.359 0.971
O 0.727 0.769 0.833
O 0.174 0.619 0.748
O 0.980 0.770 0.943
O 0.531 0.299 0.777
O 0.787 0.147 0.892
O 0.869 0.357 0.739
O 0.184 0.762 0.570
O 0.690 0.630 0.012
O 0.418 0.799 0.680
O 0.045 0.223 0.034
O 0.295 0.215 0.148
O 0.345 0.355 0.479
O 0.734 0.710 0.318
O 0.166 0.640 0.243
O 0.894 0.850 0.414
O 0.601 0.205 0.300
O 0.842 0.240 0.408
O 0.849 0.380 0.229
O 0.237 0.836 0.082
O 0.682 0.645 0.502
O 0.497 0.713 0.198
F 0.251 0.006 0.872
F 0.775 0.003 0.605
F 0.250 0.995 0.375
F 0.777 0.990 0.107
K has 6 to 10 O/F at 2.50–3.39 Å (uncounted ones from 3.34); Ca has 6 O/F at 2.22–2.32 Å; Pb has 5 O at 2.37–2.83 Å (uncounted ones from 2.79, among them F); Se has 3 O at 1.68–1.74 Å.
By those neighbours, the K polyhedra share corners, edges and faces with one another and form a three-dimensional network; no two Ca share an anion; no two Pb share an anion; no two Se share an anion. All the bonds between cations and anions together form a three-dimensional network.

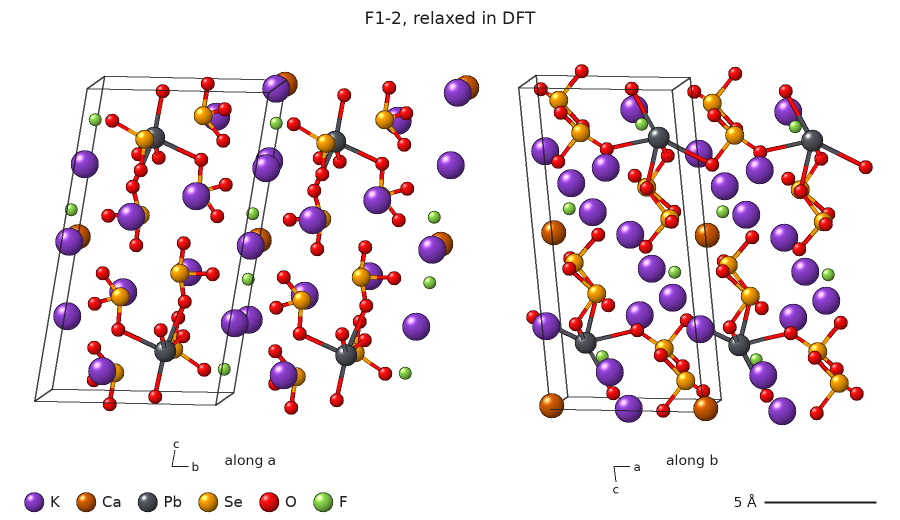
F1-2, relaxed in DFT, seen along a (left) and along b (right), with its conventional cell outlined. The bonds of K and Ca are left out.

Volume 16.97 Å³/atom. Energy 0.0 meV/atom above DFT's lowest, where the learned potential had 0.0 above its own lowest of these.
On the final k-mesh, 4×3×2, the largest force is 0.030 eV/Å.
The gap is 4.44 eV, and the smallest direct one 4.52 eV.
The valence top lies at k = (0.500, 0.333, 0.000) in the calculated cell's axes, and is 66% O p, 17% Pb s and 6% Se p. Its inverse masses along x, y and z are 0.45, 0.15 and 0.07 per electron mass.
The conduction bottom lies at k = (0.000, 0.333, 0.500) in the calculated cell's axes, and is 36% O p, 20% Se p, 14% Pb p, 7% O s and 7% Se d. Its inverse masses along x, y and z are 0.64, 0.24 and 0.17 per electron mass.
The relaxation and the bands in r²SCAN+rVV10 took 42.22 CPU core-hours.
In our DFT code, on that code's own k-mesh, r²SCAN without rVV10 gives a gap of 4.49 eV and the hybrid with 34.3% exact exchange 7.01 eV. That share is 1/ε∞, with ε∞ = 2.92 from r²SCAN's linear response for this state. Adding the shift gives 6.96 eV.
The density of states per eV and atom, smeared by 0.1 eV, against the energy in eV from the valence top. An orbital's share counts only what lies in the atoms' spheres. Energies with no states are left out. Columns: total, O p, F p, Se p, Pb s.
-7.2: 0.09 0.02 0.00 0.01 0.03
-7.0: 0.25 0.05 0.00 0.02 0.09
-6.8: 0.05 0.01 0.00 0.00 0.02
-5.6: 0.17 0.08 0.00 0.04 0.00
-5.4: 0.55 0.25 0.00 0.12 0.00
-5.2: 0.69 0.31 0.00 0.16 0.00
-5.0: 0.82 0.37 0.00 0.19 0.00
-4.8: 0.62 0.28 0.00 0.14 0.00
-4.6: 0.51 0.22 0.00 0.12 0.01
-4.4: 0.54 0.22 0.01 0.12 0.01
-4.2: 0.52 0.21 0.01 0.12 0.01
-4.0: 0.19 0.07 0.01 0.04 0.01
-3.8: 0.01 0.00 0.00 0.00 0.00
-3.6: 0.01 0.00 0.01 0.00 0.00
-3.4: 0.15 0.00 0.11 0.00 0.00
-3.2: 0.32 0.02 0.21 0.00 0.00
-3.0: 0.79 0.05 0.51 0.01 0.01
-2.8: 0.70 0.03 0.48 0.00 0.00
-2.6: 0.49 0.10 0.25 0.00 0.00
-2.4: 0.62 0.34 0.06 0.00 0.00
-2.2: 0.85 0.52 0.03 0.00 0.00
-2.0: 0.96 0.61 0.02 0.00 0.00
-1.8: 0.55 0.36 0.01 0.00 0.00
-1.6: 0.29 0.19 0.00 0.00 0.00
-1.4: 0.77 0.52 0.01 0.00 0.00
-1.2: 1.05 0.72 0.01 0.00 0.00
-1.0: 0.93 0.65 0.01 0.00 0.00
-0.8: 0.85 0.60 0.00 0.01 0.00
-0.6: 0.73 0.48 0.00 0.03 0.01
-0.4: 0.73 0.44 0.00 0.05 0.02
-0.2: 0.58 0.33 0.00 0.05 0.02
0.0: 0.19 0.10 0.00 0.01 0.02
0.2: 0.01 0.00 0.00 0.00 0.00
4.4: 0.07 0.01 0.00 0.01 0.00
4.6: 0.20 0.04 0.00 0.02 0.00
4.8: 0.32 0.06 0.00 0.04 0.00
5.0: 0.37 0.08 0.00 0.05 0.00
5.2: 0.42 0.09 0.00 0.06 0.00
5.4: 0.30 0.06 0.00 0.04 0.00
5.6: 0.34 0.06 0.00 0.05 0.00
5.8: 0.38 0.06 0.00 0.05 0.00
6.0: 0.32 0.05 0.00 0.04 0.00

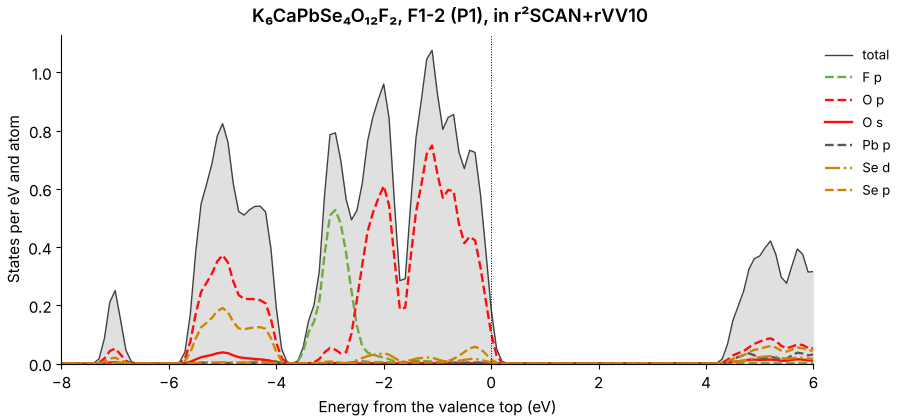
Density of states of F1-2, smeared by 0.1 eV. The gap on the k-mesh is 4.44 eV. The valence top has most weight on O p, and the conduction bottom on O p. No bands along a path were calculated for this cell of 52 atoms.

F1-21, an ordering of polymorph F1, has 52 atoms in the cell that was calculated.
Its relaxation, from the learned potential's structure, with the volume in Å³/atom, the pressure in GPa, the largest force in eV/Å and the energy in meV/atom above the last step's:
16.959 +1.06 0.736 +2.10
16.636 +1.66 0.730 +2.24
16.887 -0.12 0.108 +0.28
16.829 -0.16 0.189 +0.54
16.824 +0.12 0.066 +0.08
16.848 0.00 0.060 +0.09
16.846 -0.01 0.038 0.00
Relaxed:
P-1; a 7.249, b 8.814, c 14.886, α 75.1, β 80.3, γ 73.3
K 2i 0.274 0.509 0.872
K 2i 0.411 0.831 0.465
K 2i 0.749 0.492 0.630
K 2i 0.913 0.817 0.711
K 2i 0.424 0.818 0.967
K 2i 0.219 0.510 0.118
Ca 2i 0.257 0.501 0.620
Pb 2i 0.070 0.159 0.794
Se 2i 0.587 0.150 0.787
Se 2i 0.914 0.830 0.455
Se 2i 0.421 0.833 0.702
Se 2i 0.897 0.859 0.959
O 2i 0.839 0.672 0.442
O 2i 0.069 0.740 0.539
O 2i 0.062 0.883 0.861
O 2i 0.470 0.281 0.697
O 2i 0.931 0.136 0.643
O 2i 0.720 0.265 0.812
O 2i 0.346 0.675 0.686
O 2i 0.547 0.747 0.795
O 2i 0.596 0.853 0.612
O 2i 0.410 0.150 0.877
O 2i 0.871 0.675 0.962
O 2i 0.042 0.818 0.046
F 2i 0.025 0.489 0.739
F 1h 0.500 0.500 0.500
F 1e 0.500 0.500 0.000
K has 6 to 9 O/F at 2.45–3.24 Å; Ca has 6 O/F at 2.23–2.32 Å; Pb has 4 O at 2.39–2.69 Å (uncounted ones from 2.76, among them F); Se has 3 O at 1.67–1.73 Å.
By those neighbours, the K polyhedra share corners, edges and faces with one another and form a three-dimensional network; the Ca polyhedra share corners with one another and form isolated groups; no two Pb share an anion; no two Se share an anion. All the bonds between cations and anions together form a three-dimensional network.

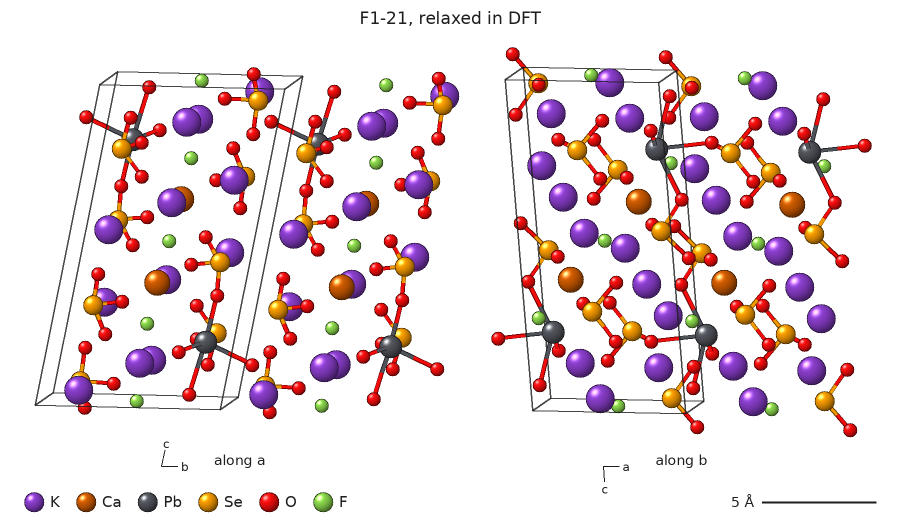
F1-21, relaxed in DFT, seen along a (left) and along b (right), with its conventional cell outlined. The bonds of K and Ca are left out.

Volume 16.85 Å³/atom. Energy +4.5 meV/atom above DFT's lowest, where the learned potential had +5.4 above its own lowest of these.
On the final k-mesh, 4×3×2, the largest force is 0.041 eV/Å.
The gap is 4.46 eV, and the smallest direct one 4.52 eV.
The valence top lies at k = (0.500, 0.333, 0.500) in the calculated cell's axes, and is 70% O p, 11% Se p, 7% Pb s, 4% Se s and 3% Se d. Its inverse masses along x, y and z are 0.48, 0.14 and 0.28 per electron mass.
The conduction bottom lies at k = (0.000, 0.333, 0.500) in the calculated cell's axes, and is 36% O p, 17% Pb p, 17% Se p, 7% Se d and 6% O s. Its inverse masses along x, y and z are 0.23, 0.37 and 0.28 per electron mass.
The relaxation and the bands in r²SCAN+rVV10 took 37.18 CPU core-hours.
In our DFT code, on that code's own k-mesh, r²SCAN without rVV10 gives a gap of 4.53 eV and the hybrid with 34.3% exact exchange 7.10 eV. That share is 1/ε∞, with ε∞ = 2.92 from r²SCAN's linear response for F1-2. Adding the shift gives 7.03 eV.
The density of states per eV and atom, smeared by 0.1 eV, against the energy in eV from the valence top. An orbital's share counts only what lies in the atoms' spheres. Energies with no states are left out. Columns: total, O p, F p, Se p, Pb s.
-7.2: 0.06 0.01 0.00 0.00 0.02
-7.0: 0.29 0.05 0.00 0.02 0.11
-6.8: 0.04 0.01 0.00 0.00 0.01
-5.6: 0.15 0.07 0.00 0.04 0.00
-5.4: 0.60 0.27 0.00 0.14 0.00
-5.2: 0.65 0.30 0.00 0.15 0.00
-5.0: 0.71 0.32 0.00 0.16 0.00
-4.8: 0.69 0.31 0.00 0.16 0.01
-4.6: 0.46 0.20 0.00 0.10 0.01
-4.4: 0.49 0.20 0.01 0.11 0.01
-4.2: 0.66 0.27 0.01 0.15 0.01
-4.0: 0.20 0.08 0.01 0.04 0.00
-3.8: 0.09 0.00 0.07 0.00 0.00
-3.6: 0.10 0.00 0.07 0.00 0.00
-3.4: 0.10 0.00 0.07 0.00 0.00
-3.2: 0.56 0.03 0.38 0.00 0.00
-3.0: 0.75 0.05 0.50 0.01 0.01
-2.8: 0.13 0.01 0.09 0.00 0.00
-2.6: 0.18 0.09 0.02 0.00 0.00
-2.4: 0.59 0.32 0.06 0.00 0.00
-2.2: 1.00 0.47 0.20 0.01 0.00
-2.0: 1.12 0.57 0.18 0.00 0.00
-1.8: 0.76 0.46 0.05 0.00 0.00
-1.6: 0.42 0.27 0.01 0.00 0.00
-1.4: 0.58 0.39 0.01 0.00 0.00
-1.2: 0.94 0.64 0.01 0.00 0.00
-1.0: 1.00 0.70 0.01 0.00 0.00
-0.8: 0.86 0.61 0.00 0.01 0.00
-0.6: 0.72 0.48 0.01 0.02 0.01
-0.4: 0.86 0.52 0.01 0.05 0.02
-0.2: 0.56 0.33 0.00 0.05 0.01
0.0: 0.24 0.13 0.00 0.02 0.01
0.2: 0.01 0.00 0.00 0.00 0.00
4.4: 0.10 0.02 0.00 0.01 0.00
4.6: 0.26 0.05 0.00 0.02 0.00
4.8: 0.27 0.05 0.00 0.04 0.00
5.0: 0.36 0.07 0.00 0.05 0.00
5.2: 0.43 0.08 0.00 0.06 0.00
5.4: 0.29 0.06 0.00 0.04 0.00
5.6: 0.27 0.05 0.00 0.04 0.00
5.8: 0.33 0.06 0.00 0.05 0.00
6.0: 0.31 0.05 0.00 0.04 0.00

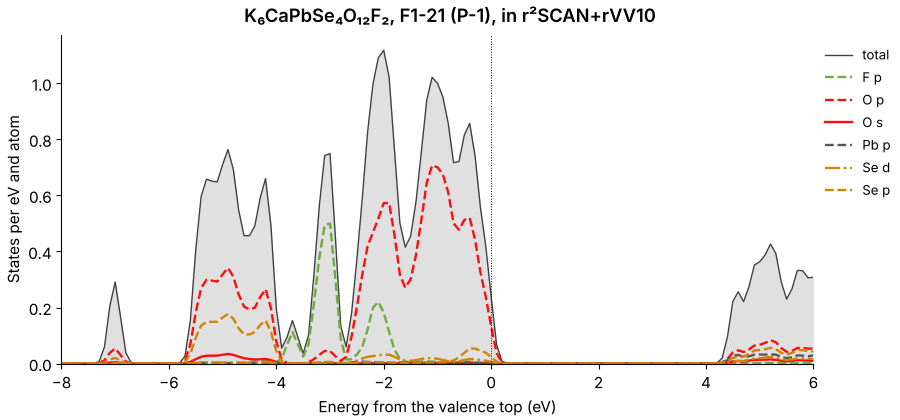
Density of states of F1-21, smeared by 0.1 eV. The gap on the k-mesh is 4.46 eV. The valence top has most weight on O p, and the conduction bottom on O p. No bands along a path were calculated for this cell of 52 atoms.

F1-3, one ordering of polymorph F1, has 52 atoms in the cell that was calculated.
Its relaxation, from the learned potential's structure, with the volume in Å³/atom, the pressure in GPa, the largest force in eV/Å and the energy in meV/atom above the last step's:
17.013 +1.05 0.710 +1.89
16.716 +1.66 0.710 +2.25
16.994 -0.16 0.106 +0.22
16.924 -0.13 0.207 +0.49
16.949 +0.05 0.038 0.00
Relaxed:
P1; a 7.338, b 8.736, c 14.706, α 77.0, β 80.5, γ 75.0
K 0.516 0.980 0.995
K 0.697 0.315 0.571
K 0.017 0.995 0.738
K 0.166 0.329 0.833
K 0.331 0.680 0.907
K 0.501 0.016 0.487
K 0.015 0.002 0.236
K 0.872 0.682 0.142
K 0.011 0.014 0.985
K 0.005 0.984 0.489
K 0.859 0.665 0.646
K 0.156 0.317 0.336
Ca 0.516 0.996 0.740
Ca 0.514 0.000 0.240
Pb 0.335 0.655 0.413
Pb 0.689 0.341 0.067
Se 0.837 0.652 0.901
Se 0.192 0.338 0.579
Se 0.358 0.662 0.662
Se 0.669 0.330 0.816
Se 0.193 0.338 0.079
Se 0.357 0.655 0.166
Se 0.668 0.349 0.312
Se 0.829 0.663 0.397
O 0.113 0.195 0.548
O 0.344 0.235 0.659
O 0.360 0.357 0.986
O 0.686 0.755 0.821
O 0.182 0.642 0.751
O 0.922 0.793 0.931
O 0.634 0.145 0.817
O 0.792 0.290 0.911
O 0.846 0.348 0.727
O 0.231 0.718 0.567
O 0.676 0.616 0.000
O 0.405 0.840 0.667
O 0.029 0.284 0.031
O 0.291 0.161 0.147
O 0.352 0.380 0.481
O 0.736 0.851 0.339
O 0.187 0.635 0.259
O 0.996 0.699 0.452
O 0.547 0.225 0.286
O 0.798 0.230 0.396
O 0.837 0.366 0.217
O 0.229 0.781 0.082
O 0.661 0.635 0.490
O 0.480 0.775 0.194
F 0.277 0.001 0.855
F 0.752 0.993 0.624
F 0.274 0.991 0.356
F 0.750 0.006 0.122
K has 6 to 9 O/F at 2.49–3.28 Å (uncounted ones from 3.36); Ca has 6 O/F at 2.22–2.32 Å; Pb has 5 O at 2.36–2.83 Å (uncounted ones from 2.80, among them F); Se has 3 O at 1.68–1.74 Å.
By those neighbours, the K polyhedra share corners, edges and faces with one another and form a three-dimensional network; no two Ca share an anion; no two Pb share an anion; no two Se share an anion. All the bonds between cations and anions together form a three-dimensional network.

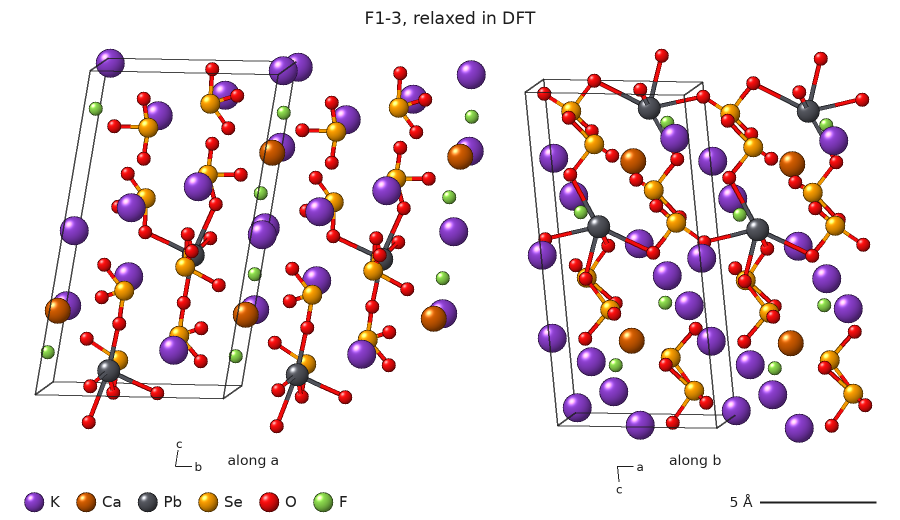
F1-3, relaxed in DFT, seen along a (left) and along b (right), with its conventional cell outlined. The bonds of K and Ca are left out.

Volume 16.95 Å³/atom. Energy +0.1 meV/atom above DFT's lowest, where the learned potential had 0.0 above its own lowest of these.
On the final k-mesh, 4×3×2, the largest force is 0.038 eV/Å.
The gap is 4.43 eV, and the smallest direct one 4.51 eV.
The valence top lies at k = (0.500, 0.333, 0.000) in the calculated cell's axes, and is 66% O p, 17% Pb s and 6% Se p. Its inverse masses along x, y and z are 0.47, 0.15 and 0.06 per electron mass.
The conduction bottom lies at k = (0.000, 0.333, 0.500) in the calculated cell's axes, and is 36% O p, 20% Se p, 14% Pb p, 7% O s and 7% Se d. Its inverse masses along x, y and z are 0.65, 0.23 and 0.15 per electron mass.
The relaxation and the bands in r²SCAN+rVV10 took 41.62 CPU core-hours.
In our DFT code, on that code's own k-mesh, r²SCAN without rVV10 gives a gap of 4.48 eV and the hybrid with 34.3% exact exchange 7.00 eV. That share is 1/ε∞, with ε∞ = 2.92 from r²SCAN's linear response for F1-2. Adding the shift gives 6.95 eV.
The bands nearest the valence top, in eV from it:
Γ: -0.45 -0.39 -0.37 -0.34 -0.32 -0.19 -0.17 -0.15 4.50 4.55 4.79 4.89 5.12 5.14 5.34 5.48
X: -0.43 -0.40 -0.37 -0.33 -0.28 -0.16 -0.10 -0.04 4.63 4.88 4.95 5.01 5.03 5.08 5.20 5.36
Y: -0.46 -0.44 -0.39 -0.30 -0.28 -0.20 -0.16 -0.13 4.50 4.56 4.85 4.87 5.16 5.20 5.24 5.32
Z: -0.53 -0.41 -0.36 -0.34 -0.32 -0.23 -0.17 -0.09 4.42 4.60 4.83 4.93 4.97 5.23 5.25 5.38
R: -0.47 -0.43 -0.37 -0.32 -0.27 -0.20 -0.10 0.00 4.76 4.80 4.84 4.90 5.02 5.06 5.21 5.31
T: -0.52 -0.44 -0.37 -0.36 -0.29 -0.22 -0.17 -0.07 4.41 4.61 4.82 4.95 5.05 5.19 5.26 5.32
U: -0.47 -0.43 -0.39 -0.34 -0.24 -0.19 -0.12 0.01 4.64 4.83 4.87 4.98 5.00 5.12 5.16 5.20
V: -0.43 -0.41 -0.36 -0.35 -0.26 -0.15 -0.10 -0.04 4.76 4.83 4.93 4.94 5.04 5.10 5.23 5.35
0.2 of the way from Γ to X: -0.44 -0.40 -0.36 -0.34 -0.31 -0.20 -0.17 -0.14 4.51 4.59 4.79 4.90 5.12 5.15 5.33 5.46
0.4 of the way from Γ to X: -0.43 -0.41 -0.34 -0.33 -0.29 -0.22 -0.17 -0.12 4.55 4.67 4.82 4.92 5.11 5.16 5.28 5.40
0.6 of the way from Γ to X: -0.43 -0.41 -0.34 -0.31 -0.29 -0.21 -0.15 -0.08 4.61 4.78 4.84 4.94 5.09 5.17 5.22 5.32
0.8 of the way from Γ to X: -0.43 -0.40 -0.36 -0.32 -0.28 -0.17 -0.12 -0.06 4.64 4.83 4.92 4.99 5.05 5.11 5.22 5.31
0.2 of the way from Y to Γ: -0.45 -0.44 -0.39 -0.30 -0.29 -0.20 -0.16 -0.13 4.50 4.56 4.85 4.86 5.15 5.20 5.25 5.33
0.4 of the way from Y to Γ: -0.45 -0.44 -0.38 -0.31 -0.29 -0.20 -0.17 -0.14 4.50 4.55 4.84 4.86 5.13 5.19 5.29 5.34
0.6 of the way from Y to Γ: -0.45 -0.43 -0.38 -0.32 -0.30 -0.20 -0.17 -0.14 4.50 4.55 4.81 4.88 5.12 5.17 5.32 5.38
0.8 of the way from Y to Γ: -0.45 -0.41 -0.37 -0.34 -0.31 -0.19 -0.17 -0.15 4.50 4.55 4.79 4.89 5.12 5.15 5.34 5.44
0.2 of the way from Γ to Z: -0.46 -0.39 -0.37 -0.34 -0.31 -0.20 -0.17 -0.14 4.50 4.55 4.80 4.89 5.10 5.15 5.34 5.45
0.4 of the way from Γ to Z: -0.48 -0.39 -0.37 -0.34 -0.31 -0.23 -0.17 -0.12 4.48 4.55 4.83 4.89 5.05 5.17 5.34 5.39
0.6 of the way from Γ to Z: -0.51 -0.40 -0.36 -0.34 -0.30 -0.24 -0.17 -0.10 4.45 4.57 4.83 4.91 5.00 5.20 5.31 5.37
0.8 of the way from Γ to Z: -0.53 -0.41 -0.36 -0.34 -0.31 -0.23 -0.17 -0.09 4.43 4.59 4.83 4.93 4.96 5.23 5.26 5.38
0.2 of the way from R to Γ: -0.47 -0.44 -0.36 -0.33 -0.28 -0.20 -0.12 -0.01 4.66 4.82 4.83 4.96 5.01 5.06 5.22 5.34
0.4 of the way from R to Γ: -0.45 -0.44 -0.35 -0.34 -0.29 -0.20 -0.16 -0.04 4.56 4.76 4.84 4.91 5.09 5.13 5.22 5.37
0.6 of the way from R to Γ: -0.45 -0.41 -0.35 -0.34 -0.30 -0.22 -0.18 -0.08 4.51 4.67 4.82 4.88 5.12 5.17 5.26 5.40
0.8 of the way from R to Γ: -0.44 -0.40 -0.36 -0.34 -0.31 -0.21 -0.18 -0.12 4.51 4.58 4.80 4.88 5.12 5.16 5.31 5.45
0.2 of the way from Γ to T: -0.45 -0.41 -0.36 -0.34 -0.32 -0.20 -0.17 -0.14 4.50 4.55 4.80 4.88 5.10 5.16 5.33 5.45
0.4 of the way from Γ to T: -0.47 -0.42 -0.36 -0.33 -0.30 -0.23 -0.16 -0.12 4.48 4.56 4.83 4.89 5.06 5.19 5.31 5.40
0.6 of the way from Γ to T: -0.50 -0.43 -0.36 -0.34 -0.29 -0.24 -0.16 -0.10 4.44 4.58 4.83 4.94 5.02 5.22 5.28 5.34
0.8 of the way from Γ to T: -0.52 -0.44 -0.37 -0.35 -0.28 -0.23 -0.16 -0.08 4.42 4.60 4.82 4.96 5.02 5.21 5.26 5.32
0.2 of the way from U to Γ: -0.47 -0.45 -0.37 -0.33 -0.25 -0.19 -0.15 0.00 4.62 4.76 4.91 4.97 5.02 5.11 5.15 5.24
0.4 of the way from U to Γ: -0.48 -0.43 -0.36 -0.32 -0.27 -0.22 -0.19 -0.03 4.57 4.77 4.81 4.95 5.08 5.13 5.18 5.32
0.6 of the way from U to Γ: -0.46 -0.41 -0.35 -0.33 -0.30 -0.24 -0.18 -0.07 4.53 4.67 4.83 4.89 5.10 5.15 5.26 5.41
0.8 of the way from U to Γ: -0.45 -0.40 -0.37 -0.34 -0.31 -0.21 -0.18 -0.12 4.51 4.58 4.80 4.89 5.12 5.15 5.32 5.45
0.2 of the way from Γ to V: -0.44 -0.40 -0.36 -0.34 -0.31 -0.20 -0.18 -0.14 4.51 4.59 4.79 4.90 5.12 5.15 5.32 5.43
0.4 of the way from Γ to V: -0.42 -0.40 -0.35 -0.33 -0.29 -0.20 -0.18 -0.12 4.54 4.67 4.81 4.93 5.13 5.16 5.26 5.37
0.6 of the way from Γ to V: -0.42 -0.40 -0.36 -0.31 -0.29 -0.18 -0.17 -0.09 4.61 4.76 4.86 4.96 5.10 5.17 5.21 5.31
0.8 of the way from Γ to V: -0.44 -0.40 -0.36 -0.34 -0.26 -0.16 -0.12 -0.06 4.69 4.83 4.90 4.99 5.02 5.13 5.25 5.32
The density of states per eV and atom, smeared by 0.1 eV, against the energy in eV from the valence top. An orbital's share counts only what lies in the atoms' spheres. Energies with no states are left out. Columns: total, O p, F p, K s, K d, Ca d, Se p, Pb s.
-7.2: 0.09 0.02 0.00 0.00 0.00 0.00 0.01 0.03
-7.0: 0.25 0.05 0.00 0.00 0.00 0.00 0.02 0.09
-6.8: 0.05 0.01 0.00 0.00 0.00 0.00 0.00 0.02
-5.6: 0.17 0.08 0.00 0.00 0.00 0.00 0.04 0.00
-5.4: 0.55 0.25 0.00 0.00 0.00 0.00 0.12 0.00
-5.2: 0.68 0.31 0.00 0.00 0.00 0.00 0.16 0.00
-5.0: 0.82 0.37 0.00 0.00 0.00 0.00 0.19 0.00
-4.8: 0.62 0.28 0.00 0.00 0.00 0.00 0.14 0.00
-4.6: 0.51 0.22 0.00 0.00 0.00 0.00 0.12 0.01
-4.4: 0.54 0.22 0.01 0.00 0.00 0.00 0.12 0.01
-4.2: 0.52 0.21 0.01 0.00 0.00 0.00 0.12 0.01
-4.0: 0.19 0.07 0.01 0.00 0.00 0.00 0.04 0.01
-3.8: 0.01 0.00 0.00 0.00 0.00 0.00 0.00 0.00
-3.6: 0.01 0.00 0.01 0.00 0.00 0.00 0.00 0.00
-3.4: 0.14 0.00 0.10 0.00 0.00 0.00 0.00 0.00
-3.2: 0.31 0.01 0.21 0.00 0.00 0.01 0.00 0.00
-3.0: 0.78 0.05 0.51 0.01 0.01 0.01 0.01 0.01
-2.8: 0.72 0.04 0.49 0.01 0.00 0.00 0.00 0.00
-2.6: 0.49 0.10 0.25 0.00 0.00 0.00 0.00 0.00
-2.4: 0.62 0.34 0.06 0.01 0.00 0.00 0.00 0.00
-2.2: 0.85 0.52 0.03 0.01 0.00 0.00 0.00 0.00
-2.0: 0.96 0.61 0.02 0.01 0.00 0.00 0.00 0.00
-1.8: 0.55 0.36 0.01 0.00 0.00 0.00 0.00 0.00
-1.6: 0.28 0.19 0.00 0.00 0.00 0.00 0.00 0.00
-1.4: 0.78 0.53 0.01 0.00 0.00 0.00 0.00 0.00
-1.2: 1.05 0.72 0.01 0.00 0.01 0.00 0.00 0.00
-1.0: 0.93 0.65 0.01 0.00 0.01 0.00 0.00 0.00
-0.8: 0.86 0.61 0.00 0.00 0.00 0.00 0.01 0.00
-0.6: 0.72 0.47 0.00 0.00 0.00 0.00 0.03 0.01
-0.4: 0.73 0.43 0.00 0.00 0.00 0.00 0.05 0.02
-0.2: 0.58 0.33 0.00 0.00 0.00 0.00 0.05 0.02
0.0: 0.19 0.11 0.00 0.00 0.00 0.00 0.01 0.02
0.2: 0.01 0.00 0.00 0.00 0.00 0.00 0.00 0.00
4.4: 0.07 0.01 0.00 0.00 0.00 0.00 0.01 0.00
4.6: 0.19 0.04 0.00 0.00 0.00 0.00 0.02 0.00
4.8: 0.32 0.06 0.00 0.01 0.01 0.00 0.04 0.00
5.0: 0.37 0.07 0.00 0.01 0.01 0.00 0.05 0.00
5.2: 0.41 0.09 0.00 0.01 0.01 0.00 0.06 0.00
5.4: 0.30 0.06 0.00 0.01 0.01 0.00 0.05 0.00
5.6: 0.33 0.06 0.00 0.01 0.01 0.00 0.05 0.00
5.8: 0.37 0.06 0.00 0.01 0.01 0.01 0.05 0.00
6.0: 0.32 0.05 0.00 0.01 0.01 0.01 0.05 0.00
6.2: 0.39 0.07 0.00 0.02 0.01 0.01 0.06 0.00
6.4: 0.41 0.07 0.00 0.02 0.01 0.01 0.06 0.00
6.6: 0.39 0.07 0.00 0.02 0.01 0.01 0.06 0.00
6.8: 0.24 0.04 0.00 0.02 0.01 0.01 0.03 0.00
7.0: 0.32 0.06 0.00 0.03 0.02 0.02 0.04 0.00
7.2: 0.32 0.06 0.00 0.03 0.02 0.02 0.04 0.00
7.4: 0.43 0.08 0.00 0.04 0.03 0.04 0.05 0.00
7.6: 0.55 0.08 0.00 0.05 0.06 0.08 0.04 0.00
7.8: 0.54 0.07 0.01 0.05 0.07 0.10 0.03 0.00
8.0: 0.59 0.07 0.01 0.06 0.07 0.13 0.03 0.00
8.2: 0.54 0.07 0.01 0.05 0.07 0.10 0.03 0.00
8.4: 0.52 0.06 0.01 0.05 0.10 0.07 0.03 0.00
8.6: 0.52 0.05 0.01 0.05 0.13 0.04 0.02 0.00
8.8: 0.55 0.05 0.01 0.05 0.15 0.03 0.02 0.00
9.0: 0.59 0.04 0.01 0.05 0.17 0.02 0.02 0.00
9.2: 0.61 0.04 0.00 0.04 0.20 0.02 0.02 0.00
9.4: 0.66 0.04 0.00 0.04 0.23 0.03 0.02 0.00
9.6: 0.70 0.04 0.00 0.04 0.25 0.04 0.03 0.00
9.8: 0.73 0.05 0.00 0.03 0.27 0.04 0.03 0.00
10.0: 0.77 0.05 0.00 0.04 0.28 0.04 0.04 0.00
10.2: 0.78 0.05 0.01 0.04 0.30 0.05 0.04 0.00
10.4: 0.81 0.05 0.01 0.04 0.31 0.06 0.04 0.00
10.6: 0.88 0.06 0.01 0.04 0.35 0.08 0.03 0.00
10.8: 0.99 0.06 0.01 0.04 0.40 0.12 0.03 0.00
11.0: 0.99 0.07 0.01 0.04 0.43 0.13 0.03 0.00
11.2: 0.87 0.06 0.01 0.03 0.42 0.06 0.02 0.00
11.4: 0.79 0.05 0.01 0.03 0.41 0.03 0.02 0.00
11.6: 0.63 0.04 0.01 0.03 0.32 0.02 0.01 0.00
11.8: 0.49 0.03 0.00 0.02 0.26 0.01 0.01 0.00

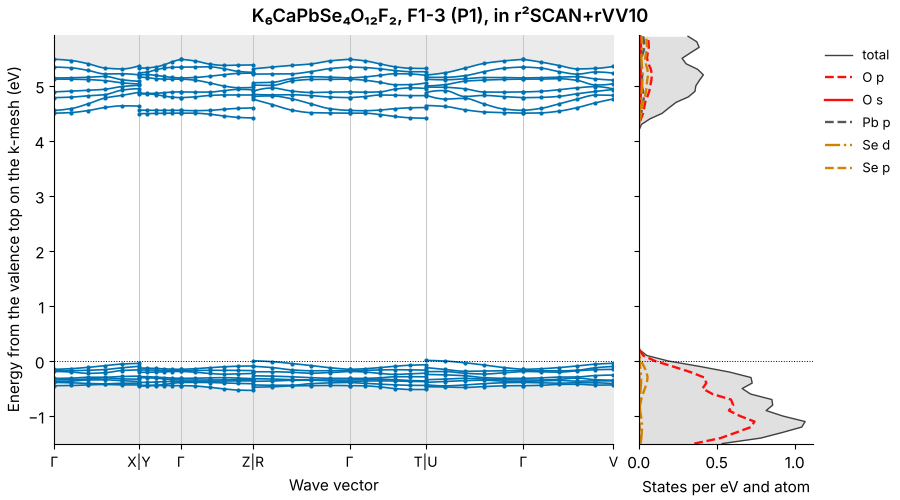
Bands and density of states of F1-3, in its cell of 52 atoms. The gap is 4.43 eV on the k-mesh, which misses an edge, and 4.40 eV along this path. On the mesh the valence top has most weight on O p, and the conduction bottom on O p. Dots are calculated levels and lines join them in order of energy; only 16 bands round the valence top were kept, and any others lie in the grey areas.

F1-34, an ordering of polymorph F1, has 52 atoms in the cell that was calculated.
Its relaxation, from the learned potential's structure, with the volume in Å³/atom, the pressure in GPa, the largest force in eV/Å and the energy in meV/atom above the last step's:
16.823 +1.06 0.756 +2.01
16.544 +1.56 0.753 +2.17
16.753 -0.10 0.104 +0.22
16.685 -0.05 0.217 +0.52
16.736 +0.03 0.047 +0.05
16.719 -0.01 0.084 +0.10
16.716 -0.03 0.042 0.00
16.705 +0.02 0.035 0.00
Relaxed:
P1; a 7.493, b 8.545, c 14.344, α 79.0, β 81.1, γ 75.8
K 0.507 0.996 0.986
K 0.666 0.314 0.576
K 0.005 0.988 0.742
K 0.177 0.317 0.825
K 0.485 0.989 0.741
K 0.349 0.662 0.904
K 0.527 0.996 0.493
K 0.363 0.687 0.408
K 0.670 0.334 0.071
K 0.020 0.998 0.251
K 0.857 0.670 0.155
K 0.029 0.005 0.495
Ca 0.526 0.003 0.238
Ca 0.002 0.997 0.994
Pb 0.834 0.664 0.661
Pb 0.196 0.336 0.329
Se 0.849 0.648 0.913
Se 0.177 0.359 0.559
Se 0.352 0.638 0.659
Se 0.686 0.332 0.826
Se 0.186 0.323 0.074
Se 0.345 0.669 0.158
Se 0.678 0.344 0.318
Se 0.840 0.663 0.407
O 0.015 0.312 0.505
O 0.267 0.184 0.628
O 0.357 0.342 0.984
O 0.764 0.779 0.816
O 0.177 0.634 0.750
O 0.968 0.757 0.958
O 0.546 0.262 0.771
O 0.797 0.158 0.893
O 0.858 0.366 0.735
O 0.279 0.819 0.591
O 0.659 0.652 0.994
O 0.519 0.679 0.717
O 0.047 0.235 0.028
O 0.295 0.165 0.152
O 0.347 0.364 0.461
O 0.730 0.831 0.334
O 0.189 0.623 0.255
O 0.996 0.735 0.450
O 0.522 0.269 0.269
O 0.774 0.179 0.392
O 0.843 0.356 0.225
O 0.208 0.825 0.093
O 0.677 0.646 0.504
O 0.474 0.765 0.205
F 0.236 0.992 0.879
F 0.762 0.973 0.619
F 0.298 0.015 0.359
F 0.760 0.003 0.116
K has 6 to 9 O/F at 2.49–3.40 Å (uncounted ones from 3.23); Ca has 6 O/F at 2.21–2.39 Å; Pb has 5 O/F at 2.36–2.74 Å; Se has 3 O at 1.67–1.75 Å.
By those neighbours, the K polyhedra share corners, edges and faces with one another and form a three-dimensional network; the Ca polyhedra share corners with one another and form isolated groups; no two Pb share an anion; no two Se share an anion. All the bonds between cations and anions together form a three-dimensional network.

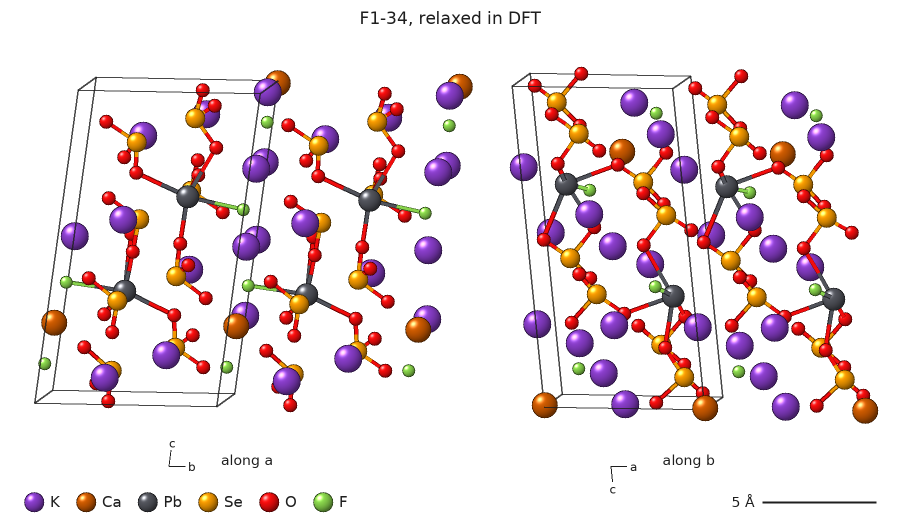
F1-34, relaxed in DFT, seen along a (left) and along b (right), with its conventional cell outlined. The bonds of K and Ca are left out.

Volume 16.70 Å³/atom. Energy +5.1 meV/atom above DFT's lowest, where the learned potential had +6.8 above its own lowest of these.
On the final k-mesh, 3×3×2, the largest force is 0.037 eV/Å.
The gap is 4.39 eV, and the smallest direct one 4.41 eV.
The valence top lies at k = (0.333, 0.333, 0.000) in the calculated cell's axes, and is 69% O p, 10% Pb s, 9% Se p and 4% Se s. Its inverse masses along x, y and z are 0.09, 0.11 and 0.03 per electron mass.
The conduction bottom lies at k = (0.000, 0.333, 0.500) in the calculated cell's axes, and is 35% O p, 23% Se p, 17% Pb p, 7% O s and 7% Se d. Its inverse masses along x, y and z are 0.17, 0.06 and 0.31 per electron mass.
The relaxation and the bands in r²SCAN+rVV10 took 43.53 CPU core-hours.
In our DFT code, on that code's own k-mesh, r²SCAN without rVV10 gives a gap of 4.43 eV and the hybrid with 34.3% exact exchange 6.97 eV. That share is 1/ε∞, with ε∞ = 2.92 from r²SCAN's linear response for F1-2. Adding the shift gives 6.93 eV.
The density of states per eV and atom, smeared by 0.1 eV, against the energy in eV from the valence top. An orbital's share counts only what lies in the atoms' spheres. Energies with no states are left out. Columns: total, O p, F p, Se p, Pb s.
-7.2: 0.09 0.01 0.00 0.01 0.04
-7.0: 0.17 0.03 0.00 0.01 0.07
-6.8: 0.12 0.02 0.00 0.01 0.05
-5.8: 0.04 0.02 0.00 0.01 0.00
-5.6: 0.37 0.17 0.00 0.08 0.00
-5.4: 0.53 0.24 0.00 0.12 0.00
-5.2: 0.72 0.32 0.00 0.16 0.00
-5.0: 0.75 0.33 0.00 0.17 0.00
-4.8: 0.64 0.29 0.00 0.15 0.01
-4.6: 0.49 0.21 0.00 0.11 0.01
-4.4: 0.48 0.20 0.01 0.11 0.01
-4.2: 0.46 0.18 0.02 0.11 0.01
-4.0: 0.30 0.06 0.11 0.04 0.00
-3.8: 0.05 0.00 0.03 0.00 0.00
-3.6: 0.27 0.01 0.19 0.00 0.00
-3.4: 0.58 0.03 0.39 0.01 0.00
-3.2: 0.20 0.01 0.14 0.00 0.00
-3.0: 0.48 0.02 0.33 0.00 0.00
-2.8: 0.35 0.05 0.19 0.00 0.00
-2.6: 0.55 0.21 0.15 0.00 0.00
-2.4: 0.65 0.35 0.07 0.00 0.00
-2.2: 0.84 0.51 0.03 0.00 0.00
-2.0: 0.87 0.55 0.02 0.00 0.00
-1.8: 0.52 0.34 0.01 0.00 0.00
-1.6: 0.42 0.28 0.01 0.00 0.00
-1.4: 0.72 0.49 0.01 0.00 0.00
-1.2: 0.99 0.69 0.01 0.01 0.00
-1.0: 0.99 0.69 0.01 0.01 0.01
-0.8: 0.97 0.67 0.01 0.02 0.01
-0.6: 0.71 0.46 0.00 0.03 0.01
-0.4: 0.59 0.35 0.00 0.04 0.01
-0.2: 0.43 0.25 0.00 0.04 0.01
0.0: 0.21 0.12 0.00 0.02 0.01
0.2: 0.01 0.01 0.00 0.00 0.00
4.2: 0.02 0.00 0.00 0.00 0.00
4.4: 0.17 0.03 0.00 0.02 0.00
4.6: 0.26 0.04 0.00 0.03 0.00
4.8: 0.30 0.06 0.00 0.04 0.00
5.0: 0.39 0.08 0.00 0.05 0.00
5.2: 0.39 0.07 0.00 0.05 0.00
5.4: 0.34 0.06 0.00 0.04 0.00
5.6: 0.27 0.05 0.00 0.04 0.00
5.8: 0.28 0.05 0.00 0.05 0.00
6.0: 0.43 0.08 0.00 0.07 0.00

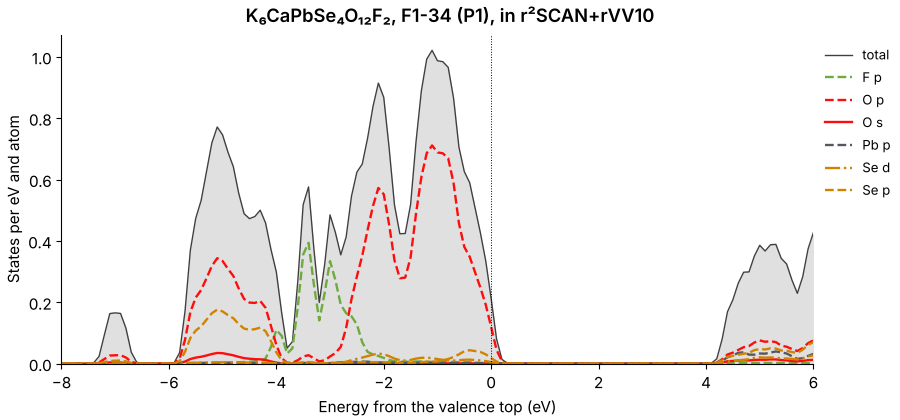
Density of states of F1-34, smeared by 0.1 eV. The gap on the k-mesh is 4.39 eV. The valence top has most weight on O p, and the conduction bottom on O p. No bands along a path were calculated for this cell of 52 atoms.

F1-6, an ordering of polymorph F1, has 52 atoms in the cell that was calculated.
Its relaxation, from the learned potential's structure, with the volume in Å³/atom, the pressure in GPa, the largest force in eV/Å and the energy in meV/atom above the last step's:
16.857 +1.06 0.740 +1.99
16.535 +1.67 0.729 +2.31
16.802 -0.09 0.084 +0.17
16.731 -0.10 0.171 +0.56
16.751 +0.06 0.069 +0.05
16.760 -0.01 0.048 +0.03
16.753 +0.02 0.026 0.00
Relaxed:
P1; a 7.263, b 8.740, c 14.859, α 75.1, β 81.3, γ 73.5
K 0.563 0.993 0.982
K 0.675 0.332 0.580
K 0.021 0.992 0.746
K 0.181 0.314 0.830
K 0.358 0.660 0.898
K 0.508 0.012 0.489
K 0.357 0.679 0.406
K 0.023 0.015 0.238
K 0.860 0.675 0.145
K 0.516 0.993 0.242
K 0.077 0.969 0.000
K 0.853 0.665 0.653
Ca 0.524 0.992 0.736
Ca 0.000 0.005 0.491
Pb 0.696 0.314 0.070
Pb 0.190 0.343 0.321
Se 0.858 0.647 0.903
Se 0.178 0.331 0.573
Se 0.339 0.670 0.656
Se 0.681 0.328 0.819
Se 0.165 0.362 0.068
Se 0.373 0.653 0.159
Se 0.665 0.358 0.325
Se 0.850 0.670 0.414
O 0.094 0.177 0.558
O 0.335 0.235 0.656
O 0.353 0.326 0.987
O 0.706 0.749 0.818
O 0.180 0.635 0.750
O 0.929 0.799 0.927
O 0.622 0.164 0.802
O 0.802 0.246 0.918
O 0.863 0.349 0.735
O 0.190 0.762 0.568
O 0.697 0.604 0.998
O 0.412 0.829 0.672
O 0.041 0.226 0.061
O 0.273 0.269 0.170
O 0.331 0.363 0.475
O 0.729 0.712 0.319
O 0.215 0.620 0.259
O 0.887 0.855 0.415
O 0.529 0.238 0.307
O 0.793 0.234 0.414
O 0.832 0.351 0.231
O 0.240 0.658 0.075
O 0.675 0.651 0.503
O 0.367 0.852 0.146
F 0.298 0.989 0.853
F 0.765 0.997 0.615
F 0.241 0.014 0.376
F 0.779 0.006 0.113
K has 6 to 9 O/F at 2.50–3.29 Å (uncounted ones from 3.31); Ca has 6 O/F at 2.21–2.32 Å; Pb has 5 O/F at 2.37–2.85 Å (uncounted ones from 2.91); Se has 3 O at 1.68–1.74 Å.
By those neighbours, the K polyhedra share corners, edges and faces with one another and form a three-dimensional network; the Ca polyhedra share corners with one another and form isolated groups; no two Pb share an anion; no two Se share an anion. All the bonds between cations and anions together form a three-dimensional network.

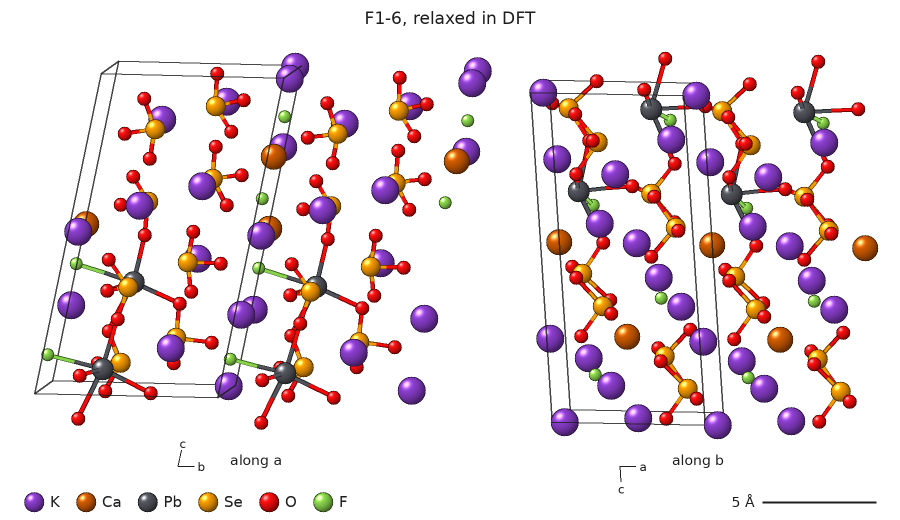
F1-6, relaxed in DFT, seen along a (left) and along b (right), with its conventional cell outlined. The bonds of K and Ca are left out.

Volume 16.75 Å³/atom. Energy +2.6 meV/atom above DFT's lowest, where the learned potential had +3.5 above its own lowest of these.
On the final k-mesh, 4×3×2, the largest force is 0.029 eV/Å.
The gap is 4.52 eV, and direct to within 0.005 eV.
The valence top lies at k = (0.500, 0.333, 0.000) in the calculated cell's axes, and is 72% O p, 11% Se p, 5% Pb s, 4% Se s and 3% Se d. Its inverse masses along x, y and z are 0.33, -0.03 and 0.03 per electron mass.
The conduction bottom lies at k = (0.500, 0.333, 0.500) in the calculated cell's axes, and is 28% Pb p, 25% O p, 16% Se p, 9% O s and 6% Se d. Its inverse masses along x, y and z are 0.02, 0.17 and 0.05 per electron mass.
The relaxation and the bands in r²SCAN+rVV10 took 37.38 CPU core-hours.
In our DFT code, on that code's own k-mesh, r²SCAN without rVV10 gives a gap of 4.58 eV and the hybrid with 34.3% exact exchange 7.16 eV. That share is 1/ε∞, with ε∞ = 2.92 from r²SCAN's linear response for F1-2. Adding the shift gives 7.11 eV.
The density of states per eV and atom, smeared by 0.1 eV, against the energy in eV from the valence top. An orbital's share counts only what lies in the atoms' spheres. Energies with no states are left out. Columns: total, O p, F p, Se p, Pb s.
-7.2: 0.06 0.01 0.00 0.00 0.02
-7.0: 0.24 0.04 0.00 0.02 0.09
-6.8: 0.08 0.01 0.00 0.01 0.03
-5.6: 0.12 0.05 0.00 0.03 0.00
-5.4: 0.58 0.26 0.00 0.13 0.00
-5.2: 0.77 0.35 0.00 0.18 0.00
-5.0: 0.72 0.33 0.00 0.17 0.00
-4.8: 0.68 0.31 0.00 0.16 0.00
-4.6: 0.46 0.20 0.00 0.11 0.01
-4.4: 0.48 0.19 0.01 0.11 0.01
-4.2: 0.55 0.22 0.01 0.13 0.01
-4.0: 0.24 0.09 0.01 0.05 0.01
-3.8: 0.16 0.01 0.10 0.01 0.00
-3.6: 0.06 0.00 0.04 0.00 0.00
-3.4: 0.21 0.01 0.15 0.00 0.00
-3.2: 0.53 0.03 0.36 0.00 0.00
-3.0: 0.54 0.03 0.36 0.00 0.00
-2.8: 0.54 0.05 0.34 0.00 0.00
-2.6: 0.34 0.08 0.16 0.00 0.00
-2.4: 0.57 0.29 0.08 0.00 0.00
-2.2: 0.86 0.52 0.04 0.00 0.00
-2.0: 0.96 0.61 0.02 0.00 0.00
-1.8: 0.59 0.39 0.01 0.00 0.00
-1.6: 0.39 0.25 0.00 0.00 0.00
-1.4: 0.73 0.49 0.01 0.00 0.00
-1.2: 0.96 0.66 0.01 0.00 0.00
-1.0: 0.97 0.68 0.01 0.00 0.01
-0.8: 0.87 0.61 0.00 0.01 0.01
-0.6: 0.70 0.46 0.01 0.02 0.01
-0.4: 0.75 0.45 0.01 0.05 0.02
-0.2: 0.55 0.32 0.00 0.05 0.01
0.0: 0.27 0.15 0.00 0.03 0.01
0.2: 0.02 0.01 0.00 0.00 0.00
4.4: 0.04 0.01 0.00 0.00 0.00
4.6: 0.19 0.03 0.00 0.02 0.00
4.8: 0.34 0.06 0.00 0.04 0.00
5.0: 0.37 0.07 0.00 0.05 0.00
5.2: 0.40 0.08 0.00 0.05 0.00
5.4: 0.43 0.08 0.00 0.06 0.00
5.6: 0.33 0.06 0.00 0.04 0.00
5.8: 0.35 0.06 0.00 0.05 0.00
6.0: 0.36 0.06 0.00 0.06 0.00

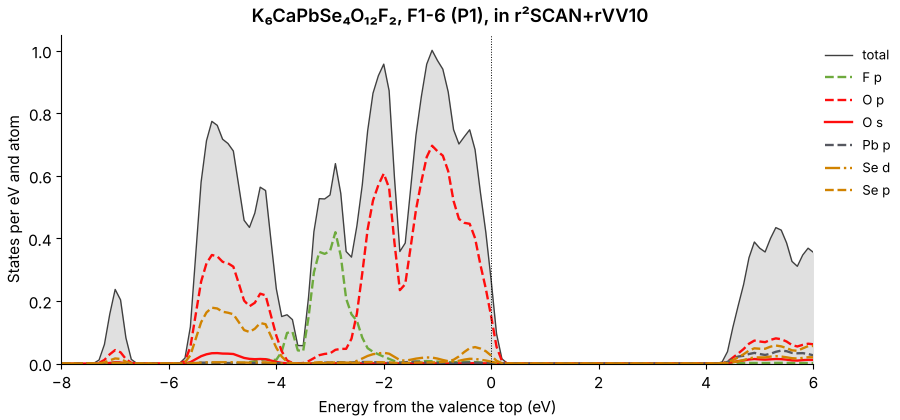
Density of states of F1-6, smeared by 0.1 eV. The gap on the k-mesh is 4.52 eV. The valence top has most weight on O p, and the conduction bottom on Pb p. No bands along a path were calculated for this cell of 52 atoms.

F1-SQS, a special quasirandom structure of polymorph F1, has 52 atoms in the cell that was calculated.
Relaxed:
P1; a 7.478, b 8.606, c 15.026, α 76.7, β 78.8, γ 74.8
K 0.506 0.007 0.979
K 0.677 0.325 0.603
K 0.035 0.023 0.715
K 0.177 0.331 0.821
K 0.503 0.002 0.751
K 0.334 0.693 0.887
K 0.507 0.987 0.524
K 0.395 0.671 0.408
K 0.813 0.658 0.157
K 0.539 0.997 0.252
K 0.997 0.995 0.487
K 0.845 0.678 0.669
Ca 0.618 0.323 0.073
Ca 0.000 0.010 0.992
Pb 0.035 0.938 0.258
Pb 0.205 0.337 0.306
Se 0.841 0.653 0.928
Se 0.193 0.355 0.555
Se 0.339 0.653 0.660
Se 0.678 0.355 0.835
Se 0.179 0.345 0.070
Se 0.339 0.662 0.142
Se 0.714 0.303 0.319
Se 0.876 0.627 0.407
O 0.057 0.245 0.531
O 0.306 0.223 0.640
O 0.358 0.393 0.988
O 0.682 0.763 0.859
O 0.153 0.657 0.746
O 0.888 0.799 0.973
O 0.561 0.231 0.811
O 0.776 0.237 0.931
O 0.863 0.349 0.749
O 0.249 0.789 0.570
O 0.707 0.563 0.022
O 0.468 0.756 0.695
O 0.136 0.186 0.036
O 0.315 0.251 0.157
O 0.368 0.354 0.462
O 0.744 0.733 0.324
O 0.146 0.612 0.216
O 0.024 0.756 0.398
O 0.569 0.332 0.238
O 0.757 0.095 0.356
O 0.919 0.326 0.249
O 0.237 0.807 0.058
O 0.730 0.650 0.505
O 0.404 0.775 0.204
F 0.199 0.013 0.864
F 0.763 0.006 0.624
F 0.220 0.013 0.339
F 0.758 0.051 0.107
K has 6 to 9 O/F at 2.42–3.24 Å (uncounted ones from 3.22); Ca has 6 O/F at 2.19–2.53 Å; Pb has 3 or 5 O/F at 2.30–2.70 Å (uncounted ones from 2.80); Se has 3 O at 1.67–1.74 Å.
By those neighbours, the K polyhedra share corners, edges and faces with one another and form a three-dimensional network; the Ca polyhedra share edges with one another and form isolated groups; the Pb polyhedra share corners with one another and form isolated groups; no two Se share an anion. All the bonds between cations and anions together form a three-dimensional network.
Volume 17.28 Å³/atom. Energy +30.1 meV/atom above DFT's lowest, where the learned potential had +29.8 above its own lowest of these.
On the final k-mesh, 3×3×2, the largest force is 0.039 eV/Å.
The gap is 3.99 eV, and direct.
The valence top lies at k = (0.333, 0.000, 0.500) in the calculated cell's axes, and is 73% O p, 14% Se p, 5% Se s and 4% Se d. Its inverse masses along x, y and z are -0.01, 0.02 and 0.02 per electron mass.
The conduction bottom lies at k = (0.333, 0.000, 0.500) in the calculated cell's axes, and is 39% Pb p, 19% O p, 13% Se p, 6% O s and 5% K s. Its inverse masses along x, y and z are 0.16, 0.41 and 0.02 per electron mass.
The relaxation and the bands in r²SCAN+rVV10 took 48.57 CPU core-hours.
In our DFT code, on that code's own k-mesh, r²SCAN without rVV10 gives a gap of 4.03 eV and the hybrid with 34.3% exact exchange 6.60 eV. That share is 1/ε∞, with ε∞ = 2.92 from r²SCAN's linear response for F1-2. Adding the shift gives 6.55 eV.
